# Inelastic neutron scattering: MgHg2B12O21, polymorph F1

The nominal charges in MgHg2B12O21 are Mg +2, Hg +2, B +3 and O -2.

The phonons here are calculated in the learned interatomic potential that was used for the structure search.

A neutron that creates a phonon loses that phonon's energy, so the scattering at each momentum transfer Q maps the spectrum. For one mode of angular frequency ω and eigenvector e, the strength is |Σ b·exp(−Q·U·Q/2)·(Q·e)/√m|²·(n + 1)·ħ/(2ω). Σ runs over the primitive cell's N atoms, b is the natural element's coherent scattering length in pymatgen's table, U the atom's mean square displacement, m its mass and n the mode's occupation. The dynamical matrix is taken at Q with the atoms' positions in its phases, so e already holds the phase factor through which the atoms interfere. S(Q, E) is the sum of the strengths in an energy bin, averaged over the directions of Q, and divided by N and by the bin's width. Modes under 0.1 THz are left out.

Polymorph F1's values are those of ordering F1-1 (P1, 36 atoms) alone. It stands for 100% of the weight at 300 K, which is its own and that of any other orderings that weren't calculated and are assigned to it. It is periodic, so disorder among the sites isn't included.

## Polymorph F1

The phonons are the learned potential's, from a supercell of 3564 atoms. In each of 40 shells of Q, 0.25 1/Å thick, 100 vectors were drawn at random. The table gives S(Q, E) in thousandths of fm² per meV and atom, averaged over ranges of Q in 1/Å. Empty rows are skipped. Below the optical modes the scattering comes from few of the vectors, and is the least sure. Warming fills the low modes, but its thermal factor also weakens every one-phonon line, so the warm spectrum can lie under the cold one at high energies.

| Energy (meV) | 20 K, Q 0 to 2 | 20 K, Q 2 to 4 | 20 K, Q 4 to 6 | 20 K, Q 6 to 8 | 20 K, Q 8 to 10 | 300 K, Q 2 to 10 |
| --- | --- | --- | --- | --- | --- | --- |
| 0.0 to 2.6 | 1.1 | 4.8 | 15.6 | 24.2 | 22.6 | 121.1 |
| 2.6 to 5.2 | 2.8 | 18.5 | 58.2 | 93.9 | 156.3 | 301.5 |
| 5.2 to 7.8 | 5.0 | 37.7 | 95.5 | 174.6 | 265.5 | 370.1 |
| 7.8 to 10.4 | 4.8 | 28.2 | 76.8 | 125.7 | 193.6 | 213.5 |
| 10.4 to 13.0 | 4.5 | 29.3 | 76.5 | 128.0 | 194.2 | 182.3 |
| 13.0 to 15.6 | 4.0 | 21.7 | 65.0 | 112.1 | 159.1 | 128.0 |
| 15.6 to 18.2 | 3.9 | 21.9 | 62.6 | 96.9 | 151.5 | 106.7 |
| 18.2 to 20.8 | 2.2 | 15.0 | 42.7 | 68.0 | 107.6 | 69.7 |
| 20.8 to 23.4 | 2.1 | 14.8 | 42.4 | 65.8 | 99.7 | 61.2 |
| 23.4 to 26.0 | 1.9 | 11.5 | 32.8 | 50.8 | 79.5 | 46.4 |
| 26.0 to 28.6 | 2.3 | 11.7 | 33.1 | 55.3 | 82.9 | 46.2 |
| 28.6 to 31.2 | 1.8 | 9.1 | 26.9 | 40.8 | 63.8 | 33.9 |
| 31.2 to 33.8 | 1.2 | 7.2 | 21.1 | 34.6 | 53.9 | 27.6 |
| 33.8 to 36.5 | 1.1 | 5.8 | 18.8 | 29.3 | 48.3 | 23.7 |
| 36.5 to 39.1 | 1.1 | 6.2 | 19.6 | 30.3 | 48.0 | 23.4 |
| 39.1 to 41.7 | 0.6 | 3.0 | 10.4 | 15.8 | 24.8 | 11.6 |
| 41.7 to 44.3 | 1.4 | 7.7 | 25.0 | 40.4 | 62.5 | 28.0 |
| 44.3 to 46.9 | 0.8 | 5.0 | 15.9 | 24.5 | 37.3 | 17.1 |
| 46.9 to 49.5 | 0.5 | 2.6 | 9.5 | 14.8 | 21.9 | 9.9 |
| 49.5 to 52.1 | 0.8 | 4.0 | 13.6 | 21.7 | 33.6 | 14.3 |
| 52.1 to 54.7 | 0.8 | 3.9 | 13.7 | 21.9 | 31.9 | 13.8 |
| 54.7 to 57.3 | 0.5 | 2.9 | 11.2 | 16.1 | 26.3 | 11.0 |
| 57.3 to 59.9 | 0.4 | 2.3 | 9.6 | 13.4 | 22.2 | 9.3 |
| 59.9 to 62.5 | 0.5 | 2.9 | 12.2 | 16.6 | 26.8 | 11.4 |
| 62.5 to 65.1 | 0.3 | 2.0 | 8.3 | 12.0 | 20.5 | 8.1 |
| 65.1 to 67.7 | 0.5 | 2.6 | 13.2 | 17.4 | 30.7 | 12.0 |
| 67.7 to 70.3 | 0.3 | 1.6 | 7.8 | 10.7 | 17.3 | 7.1 |
| 70.3 to 72.9 | 0.3 | 1.7 | 9.3 | 11.5 | 18.8 | 7.8 |
| 72.9 to 75.5 | 0.4 | 1.9 | 8.8 | 13.3 | 20.6 | 8.4 |
| 75.5 to 78.1 | 0.5 | 2.5 | 11.9 | 16.8 | 26.3 | 10.7 |
| 78.1 to 80.7 | 0.5 | 3.4 | 13.2 | 20.0 | 32.0 | 12.2 |
| 80.7 to 83.3 | 0.4 | 3.6 | 12.3 | 19.9 | 29.7 | 11.4 |
| 83.3 to 85.9 | 0.4 | 4.0 | 13.6 | 22.1 | 33.9 | 13.1 |
| 85.9 to 88.5 | 0.3 | 3.7 | 12.2 | 19.9 | 31.4 | 11.9 |
| 88.5 to 91.1 | 0.3 | 3.1 | 10.1 | 16.7 | 26.9 | 10.1 |
| 91.1 to 93.7 | 0.3 | 3.1 | 10.1 | 17.7 | 25.0 | 10.0 |
| 93.7 to 96.3 | 0.4 | 1.4 | 5.1 | 8.3 | 12.1 | 4.9 |
| 96.3 to 98.9 | 0.4 | 1.2 | 4.2 | 7.9 | 11.1 | 4.3 |
| 98.9 to 101.5 | 0.3 | 1.0 | 3.7 | 6.6 | 10.6 | 3.9 |
| 101.5 to 104.2 | 0.4 | 1.2 | 4.3 | 7.2 | 10.7 | 4.2 |
| 104.2 to 106.8 | 0.4 | 1.1 | 3.8 | 6.6 | 10.3 | 3.9 |
| 106.8 to 109.4 | 0.3 | 0.8 | 3.3 | 5.7 | 8.5 | 3.3 |
| 109.4 to 112.0 | 0.3 | 1.1 | 3.8 | 6.6 | 10.2 | 3.9 |
| 112.0 to 114.6 | 0.4 | 1.0 | 3.7 | 6.8 | 9.3 | 3.8 |
| 114.6 to 117.2 | 0.2 | 1.4 | 3.3 | 6.5 | 9.0 | 3.7 |
| 117.2 to 119.8 | 0.3 | 2.0 | 3.8 | 8.8 | 11.6 | 4.8 |
| 119.8 to 122.4 | 0.3 | 1.7 | 3.8 | 8.2 | 10.4 | 4.4 |
| 122.4 to 125.0 | 0.2 | 1.0 | 2.5 | 5.0 | 6.3 | 2.7 |
| 125.0 to 127.6 | 0.2 | 0.8 | 2.3 | 4.2 | 5.9 | 2.4 |
| 127.6 to 130.2 | 0.2 | 1.3 | 2.9 | 6.1 | 8.2 | 3.4 |
| 130.2 to 132.8 | 0.2 | 1.4 | 2.4 | 5.6 | 7.0 | 3.1 |
| 132.8 to 135.4 | 0.2 | 1.3 | 3.0 | 6.8 | 8.1 | 3.5 |
| 135.4 to 138.0 | 0.2 | 1.3 | 2.7 | 5.9 | 7.3 | 3.1 |
| 138.0 to 140.6 | 0.1 | 1.4 | 2.2 | 6.0 | 7.0 | 3.1 |
| 140.6 to 143.2 | 0.1 | 1.5 | 1.8 | 5.2 | 6.1 | 2.8 |
| 143.2 to 145.8 | 0.0 | 0.2 | 0.4 | 0.9 | 1.2 | 0.5 |
| 145.8 to 148.4 | 0.2 | 1.8 | 2.6 | 6.8 | 8.7 | 3.8 |
| 148.4 to 151.0 | 0.1 | 1.1 | 1.8 | 4.8 | 5.8 | 2.5 |
| 153.6 to 156.2 | 0.0 | 0.4 | 0.5 | 1.4 | 1.6 | 0.7 |
| 156.2 to 158.8 | 0.1 | 1.2 | 1.6 | 4.0 | 5.8 | 2.3 |
| 158.8 to 161.4 | 0.2 | 2.0 | 2.5 | 6.2 | 9.5 | 3.6 |
| 161.4 to 164.0 | 0.1 | 1.1 | 1.5 | 3.8 | 5.3 | 2.1 |
| 164.0 to 166.6 | 0.2 | 1.8 | 2.4 | 6.6 | 8.9 | 3.7 |
| 166.6 to 169.2 | 0.2 | 2.6 | 3.1 | 7.9 | 12.1 | 4.7 |
| 169.2 to 171.9 | 0.1 | 1.6 | 2.0 | 5.3 | 7.5 | 3.0 |
| 171.9 to 174.5 | 0.3 | 2.8 | 3.9 | 9.4 | 13.4 | 5.4 |
| 174.5 to 177.1 | 0.3 | 2.8 | 3.8 | 9.7 | 14.1 | 5.5 |
| 177.1 to 179.7 | 0.2 | 2.1 | 2.9 | 7.2 | 10.9 | 4.1 |
| 179.7 to 182.3 | 0.1 | 1.6 | 1.9 | 5.4 | 7.4 | 2.9 |
| 182.3 to 184.9 | 0.1 | 1.0 | 1.4 | 3.2 | 5.2 | 2.0 |
| 184.9 to 187.5 | 0.1 | 1.4 | 1.6 | 4.3 | 6.0 | 2.4 |
| 187.5 to 190.1 | 0.1 | 1.1 | 1.4 | 3.7 | 5.1 | 2.0 |
| 190.1 to 192.7 | 0.0 | 0.7 | 0.7 | 2.0 | 3.0 | 1.2 |
| 192.7 to 195.3 | 0.0 | 0.3 | 0.4 | 1.0 | 1.2 | 0.5 |
| 195.3 to 197.9 | 0.0 | 0.1 | 0.2 | 0.5 | 0.8 | 0.3 |
| 197.9 to 200.5 | 0.0 | 0.0 | 0.1 | 0.2 | 0.2 | 0.1 |

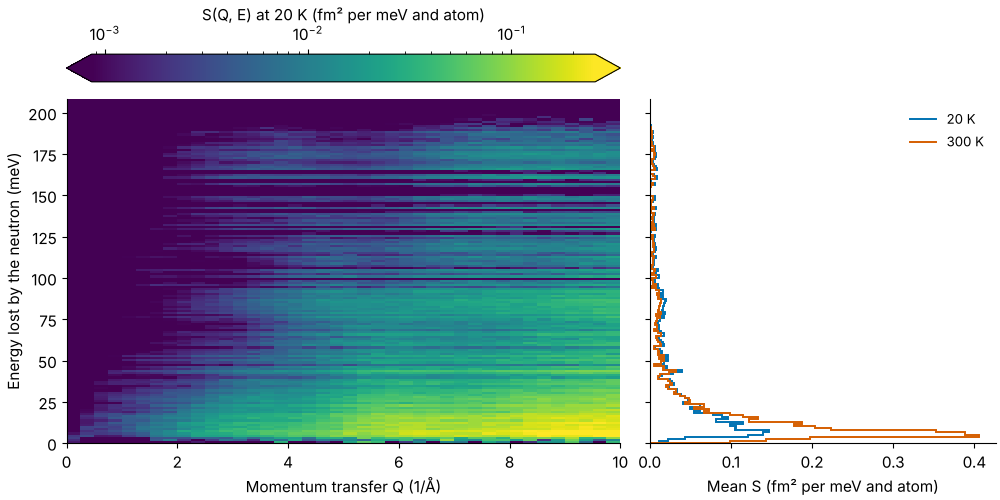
The coherent one-phonon scattering by a powder of F1 at 20 K (left, on a logarithmic scale), and its mean over Q from 2 to 10 1/Å at two temperatures (right). The speckle comes from sampling 100 vectors in each shell of Q.

These are the peaks of the mean spectrum at 20 K. A peak is a bin, 1.30 meV wide, that stands over three combined standard errors above the dip between it and any higher one. The search starts after the first bin that lies wholly above 0.1 THz, and at most the ten highest are listed.

| Energy (meV) | THz | S (fm² per meV and atom) | Standard error of S over ten batches of directions |
| --- | --- | --- | --- |
| 7.2 | 1.73 | 0.1467 | ±0.0026 |
| 12.4 | 2.99 | 0.1152 | ±0.0026 |
| 15.0 | 3.62 | 0.0967 | ±0.0021 |
| 20.2 | 4.88 | 0.0622 | ±0.0010 |
| 22.8 | 5.51 | 0.0618 | ±0.0012 |
| 26.7 | 6.45 | 0.0476 | ±0.0008 |
| 35.8 | 8.66 | 0.0300 | ±0.0008 |
| 43.6 | 10.55 | 0.0393 | ±0.0010 |
| 50.1 | 12.12 | 0.0221 | ±0.0003 |
| 52.7 | 12.75 | 0.0221 | ±0.0006 |

## Limits

As a test, six supercells were drawn from the harmonic phonons' own distribution of displacements, with zero-point motion. This is the rms force that the harmonic constants miss in them, as a share of the whole, at the first of 100, 300 and 600 K where it passes 40%. The test's supercell is smaller than the phonons', and has harmonic constants of its own. A large share need not shift an element's mean frequency much.

| T (K) | All atoms of F1 | B | O | Mg | Hg |
| --- | --- | --- | --- | --- | --- |
| 600 | 31% | 27% | 33% | 40% | 39% |

The bars cover the sampling alone. Incoherent scattering, absorption, scattering by several phonons and the modes' widths are left out, as is which Q and E an instrument can reach. With the force constants interpolated between the supercell's own wave vectors, F1 has imaginary modes down to 0.29i THz, which are left out of any sum that meets them. At q = (−1/16, −1/16, −1/16) in the conventional cell's reciprocal axes, interpolation gives 0.29i THz, and a supercell that holds that wave vector gives 0.43 THz. So that mode is an artefact of the interpolation. For Mg in F1 40% of the rms force isn't harmonic at 600 K, so that element's motion is rough from there. No separate long-range electric term is added to the phonons, so the splitting of longitudinal from transverse optical modes is missing at Γ and rough near it. Neutrons are strongly absorbed by natural B and Hg, and that absorption is left out.
